# Native point defects: Sr3Y13Al4, polymorph F1

Sr3Y13Al4 is treated as an alloy, with no charges.

## The set-up

The host is state F1-1, which belongs to polymorph F1. Its space group is C2/m, with 20 atoms in its smallest cell. Only one of the polymorph's orderings was used, and it stands for orderings with 95% of the weight at 300 K.

Each defect is put in a supercell of 100 atoms, whose edges are 11.43, 11.43 and 26.66 Å and whose angles are 86.7°, 93.3° and 66.5°. A defect lies 11.43 Å from its nearest image. The supercell's vectors are the rows (−3, −1, 0), (−2, 1, 0) and (0, 0, −1) in the small cell's. The cell is held at the perfect crystal's size and shape, as suits a dilute defect, and all the atoms move, with no symmetry imposed.

The energies are from VASP in r²SCAN+rVV10, with plane waves to 330 eV and lighter PAW datasets than the crystal's own relaxation had, as is usual for supercells. The supercell's k-mesh is 2×2×1, with a Gaussian smearing of 0.1 eV. The atoms are relaxed on it. A mesh with one more point along each axis then gives the energies that are used, and the difference measures their error. VASP's output for the small cell, with these settings, ended as follows.

```
       N       E                     dE             d eps       ncg     rms          rms(c)
...
DAV:  51    -0.334812237520E+03    0.18659E-02   -0.13372E-02 14655   0.397E-01    0.967E-01
DAV:  52    -0.334811597432E+03    0.64009E-03   -0.58781E-03 14547   0.191E-01    0.698E-01
DAV:  53    -0.334811266769E+03    0.33066E-03   -0.15982E-03 15816   0.146E-01    0.456E-01
DAV:  54    -0.334811216950E+03    0.49819E-04   -0.11388E-03 16365   0.117E-01    0.307E-01
DAV:  55    -0.334810968521E+03    0.24843E-03   -0.34024E-04 14808   0.503E-02    0.206E-01
DAV:  56    -0.334810807861E+03    0.16066E-03   -0.42647E-04 16122   0.434E-02    0.112E-01
DAV:  57    -0.334810793922E+03    0.13939E-04   -0.30216E-04 15726   0.385E-02    0.805E-02
DAV:  58    -0.334810786127E+03    0.77947E-05   -0.68296E-05 11271   0.247E-02
   1 F= -.33481079E+03 E0= -.33475652E+03  d E =-.108531E+00

  free  energy   TOTEN  =      -334.81078613 eV
  energy  without entropy=     -334.70225519  energy(sigma->0) =     -334.75652066
```

The perfect supercell's runs took 320 min of wall time on 16 CPU cores. VASP's last iterations for it, and its energy in eV, were these.

```
       N       E                     dE             d eps       ncg     rms          rms(c)
...
DAV:  19    -0.167391867205E+04    0.87733E-02   -0.10846E-01  5024   0.418E-01    0.188E+00
DAV:  20    -0.167391926356E+04   -0.59151E-03   -0.41867E-02  5248   0.273E-01    0.101E+00
DAV:  21    -0.167391599274E+04    0.32708E-02   -0.21885E-02  4672   0.152E-01    0.877E-01
DAV:  22    -0.167391771543E+04   -0.17227E-02   -0.85749E-03  5208   0.960E-02    0.625E-01
DAV:  23    -0.167391800627E+04   -0.29084E-03   -0.59594E-03  4384   0.103E-01    0.335E-01
DAV:  24    -0.167391813856E+04   -0.13228E-03   -0.13656E-03  4096   0.501E-02
   1 F= -.16739181E+04 E0= -.16736168E+04  d E =-.602750E+00

  free  energy   TOTEN  =     -1673.91813856 eV
  energy  without entropy=    -1673.31538867  energy(sigma->0) =    -1673.61676361
```

With the second sampling of k, which measures the error of the first, it gave this.

```
   1 F= -.16741169E+04 E0= -.16738623E+04  d E =-.509099E+00
```

With these settings the largest force in the small cell was 0.023 eV/Å, so its atoms were relaxed again, which left 0.058 eV/Å on a 9×6×2 mesh. All the work on the small cell took 10 min of wall time on 60 CPU cores. The perfect supercell's energy is −1673.6168 eV, or −16.7362 eV per atom, against −334.7565/20 = −16.7378 from the small cell on that mesh. On the denser mesh the supercell's is −1673.8623 eV, which is the one that the defects are compared with. The runs have no spin.

A defect's formation energy is

E_f = E_defect − E_perfect − Σ n_i μ_i,

where n_i atoms of element i are added from a reservoir at the chemical potential μ_i. With no gap to speak of in these runs, the electrons screen any charge, so only neutral cells are needed.

## The chemical potentials

The potentials must add up to the crystal's energy, and mustn't be so high that another phase would grow instead. From the competing phases that the structure search had relaxed in its learned potential, those that bound this region were picked, with the pure elements, and calculated with the supercells' settings. Each takes the form that that potential puts lowest at 0 K, or a nearly equal one, so molecular elements are solids or lone molecules with no thermal energy. A phase whose cell had already been relaxed in DFT, for the crystal's stability, keeps that cell, and only its atoms move.

VASP's last line for each phase is this, with the cell that it's for.

```
Y2              1 F= -.40087421E+02 E0= -.40079581E+02  d E =-.156800E-01
Al4Y8           1 F= -.19139062E+03 E0= -.19136994E+03  d E =-.413607E-01
Y12Al8          1 F= -.30205570E+03 E0= -.30201790E+03  d E =-.756138E-01
Al1             1 F= -.66671775E+01 E0= -.66661922E+01  d E =-.197075E-02
Sr1             1 F= -.14836119E+02 E0= -.14831799E+02  d E =-.864043E-02
```

A phase's energy is its E0 over its atoms, and its formation energy is that less the pure elements' in the same proportions. For the crystal that is −16.7378 − (0.2000 × (−6.6662) + 0.1500 × (−14.8318) + 0.6500 × (−20.0398)) = −0.154 eV per atom.

| Phase | Space group | Energy (eV/atom) | Formation energy (eV/atom) | In the learned potential | Source | Wall time |
|---|---|---|---|---|---|---|
| Y | P6_3/mmc | −20.0398 | 0.000 | 0.000 | DFT | 3 min on 16 CPU cores, with the cell's relaxation |
| Y₂Al | Pnma | −15.9475 | −0.366 | −0.350 | DFT | 3 min on 16 CPU cores, with the cell held |
| Y₃Al₂ | P4_2/mnm | −15.1009 | −0.411 | −0.406 | DFT | 12 min on 60 CPU cores, with the cell's relaxation |
| Al | Fm-3m | −6.6662 | 0.000 | 0.000 | DFT | 43 s on 16 CPU cores, with the cell's relaxation |
| Sr | Fm-3m | −14.8318 | 0.000 | 0.000 | DFT | 1 min on 16 CPU cores, with the cell's relaxation |
| Sr₃Y₁₃Al₄ | C2/m | −16.7378 | −0.154 |  | DFT |  |

With these settings the crystal lies 65 meV per atom above a mixture of Y, Y₂Al and Sr, so no chemical potentials make it stable. A choice has to be made, and the one made here is to raise every other phase by those 65 meV per atom. The crystal then just touches that mixture, and the potentials can move only as far as the mixture's own can. This describes a metastable crystal that is kept from splitting, and a potential can exceed its pure element's by that much.

Writing Δμ for a potential less the pure element's, the crystal requires 0.2000 Δμ(Al) + 0.1500 Δμ(Sr) + 0.6500 Δμ(Y) = −0.154 eV. The region's corners are these, in eV.

| Δμ(Al) | Δμ(Sr) | Δμ(Y) | Phases that it touches |
|---|---|---|---|
| −1.03 | 0.07 | 0.07 | Y, Y₂Al, Sr |

So the neighbouring phases leave the potentials no room, and there is only one condition, fixed by those rival phases.

## Choosing each defect's site

The small cell has 11 distinct sites. Its vectors are (0.000, −3.824, 0.000), (−6.264, 1.912, 0.010) and (2.755, 0.000, −26.514) Å.

| Site | Fractional coordinates | In the small cell | Nearest atom (Å) |
|---|---|---|---|
| Al1 | 0.891 0.782 0.411 | 2 |  |
| Al2 | 0.326 0.651 0.766 | 2 |  |
| Sr1 | 0.221 0.443 0.925 | 2 |  |
| Sr2 | 0.500 0.000 0.000 | 1 |  |
| Y1 | 0.559 0.117 0.372 | 2 |  |
| Y2 | 0.500 0.000 0.500 | 1 |  |
| Y3 | 0.223 0.447 0.449 | 2 |  |
| Y4 | 0.718 0.435 0.678 | 2 |  |
| Y5 | 0.997 0.995 0.730 | 2 |  |
| Y6 | 0.935 0.870 0.852 | 2 |  |
| Y7 | 0.660 0.319 0.807 | 2 |  |

No interstitial was tried. Every vacancy and antisite was first relaxed, shaken and neutral, in the potential PET-MAD, with the far atoms held, and the lowest site of each kind went on to DFT. The table gives the energy that it returned for each, in eV, with a star where the relaxation hadn't ended. The perfect supercell's was −451.868.

| Defect | Sites | Chosen |
|---|---|---|
| Al vacancy | Al1 −445.964; Al2 −445.892 | Al1 |
| Al-on-Sr antisite | Sr1 −454.448; Sr2 −454.229 | Sr1 |
| Al-on-Y antisite | Y1 −450.999; Y2 −450.025; Y3 −450.879; Y4 −450.049; Y5 −450.978; Y6 −450.623; Y7 −450.829 | Y1 |
| Sr vacancy | Sr1 −449.247; Sr2 −449.557 | Sr2 |
| Sr-on-Al antisite | Al1 −447.109; Al2 −447.280 | Al2 |
| Sr-on-Y antisite | Y1 −447.747; Y2 −447.859; Y3 −447.728; Y4 −447.824; Y5 −447.641; Y6 −448.284; Y7 −447.851 | Y6 |
| Y vacancy | Y1 −445.237; Y2 −444.250; Y3 −445.322; Y4 −444.237; Y5 −445.152; Y6 −445.161; Y7 −445.109 | Y3 |
| Y-on-Al antisite | Al1 −451.097; Al2 −451.285 | Al2 |
| Y-on-Sr antisite | Sr1 −455.112; Sr2 −454.661 | Sr1 |

Together these 33 relaxations took 33 s of wall time on 60 CPU cores.

## The defects, one by one

Each energy's error bar adds these in quadrature, in this order: its change with the second sampling of k, and the energy that the optimiser still expected to gain, or that of the last three steps where a large force was left. The sum goes up to the next 0.01 eV, unless it's within 0.003 eV of the one below, and is never under 0.01 eV. In VASP's lines F is the free energy and E0 the energy without smearing, which is the one used, and the count of steps starts again whenever the program did.

### The Al vacancy, on site Al1

#### Charge 0

VASP printed this energy after each step of the relaxation, in eV, and then these last iterations.

```
   1 F= -.16652223E+04 E0= -.16649334E+04  d E =-.577786E+00
   1 F= -.16652604E+04 E0= -.16649758E+04  d E =-.166526E+04
   2 F= -.16652678E+04 E0= -.16649814E+04  d E =-.166527E+04
   3 F= -.16652670E+04 E0= -.16649812E+04  d E =-.166527E+04
   4 F= -.16652729E+04 E0= -.16649872E+04  d E =-.166527E+04
   5 F= -.16646520E+04 E0= -.16643667E+04  d E =-.166465E+04
   6 F= -.16652686E+04 E0= -.16649830E+04  d E =-.166527E+04
   7 F= -.16652670E+04 E0= -.16649813E+04  d E =-.166527E+04
   8 F= -.16647697E+04 E0= -.16644850E+04  d E =-.166477E+04
   9 F= -.16652615E+04 E0= -.16649752E+04  d E =-.166526E+04
  10 F= -.16652477E+04 E0= -.16649602E+04  d E =-.166525E+04
  11 F= -.16652605E+04 E0= -.16649726E+04  d E =-.166526E+04
  12 F= -.16652659E+04 E0= -.16649789E+04  d E =-.166527E+04
   1 F= -.16652660E+04 E0= -.16649788E+04  d E =-.574279E+00

       N       E                     dE             d eps       ncg     rms          rms(c)
...
DAV:   2    -0.166528374294E+04   -0.15455E-01   -0.46838E-02  4128   0.276E-01    0.197E+00
DAV:   3    -0.166526919706E+04    0.14546E-01   -0.53346E-02  4512   0.338E-01    0.986E-01
DAV:   4    -0.166526591193E+04    0.32851E-02   -0.82335E-03  3912   0.166E-01    0.247E-01
DAV:   5    -0.166526646324E+04   -0.55131E-03   -0.29044E-03  3512   0.867E-02    0.352E-01
DAV:   6    -0.166526595667E+04    0.50657E-03   -0.15464E-03  3208   0.646E-02    0.121E-01
DAV:   7    -0.166526596253E+04   -0.58686E-05   -0.23387E-04  2392   0.253E-02
   1 F= -.16652660E+04 E0= -.16649788E+04  d E =-.574279E+00

  free  energy   TOTEN  =     -1665.26596253 eV
  energy  without entropy=    -1664.69168349  energy(sigma->0) =    -1664.97882301
```

It started from PET-MAD's structure, slightly shaken. In 14 steps F fell by 0.04 eV, E0 ended at −1664.9788 eV, and the largest force ended at 0.078 eV/Å. The relaxation and the second sampling of k took 347 min of wall time on 16 CPU cores.

Its atoms are Al 1 to 19, Sr 20 to 34 and Y 35 to 99. These are the relaxed atoms nearest to the defect, and any others that moved far.

| Atom | From the defect (Å) | Offset x, y, z (Å) | Moved (Å) |
|---|---|---|---|
| Y48 | 2.96 | −2.10 1.82 0.99 | 0.15 |
| Y61 | 2.96 | −2.11 −1.83 1.00 | 0.15 |
| Y89 | 2.98 | 2.14 1.82 −0.98 | 0.12 |
| Y37 | 2.98 | 2.15 −1.83 −0.98 | 0.12 |
| Y62 | 3.27 | −1.14 −1.93 −2.39 | 0.04 |
| Y49 | 3.27 | −1.14 1.93 −2.39 | 0.04 |
| Y47 | 3.28 | 1.18 −1.92 2.38 | 0.06 |
| Y99 | 3.28 | 1.17 1.92 2.38 | 0.06 |
| Al13 | 3.81 | 0.02 3.81 −0.01 | 0.03 |
| Al1 | 3.81 | 0.02 −3.81 −0.01 | 0.02 |
| Y72 | 4.19 | −1.75 0.00 3.81 | 0.07 |
| Y90 | 4.21 | 1.83 0.00 −3.79 | 0.09 |
| Y63 | 4.23 | −4.09 0.00 −1.08 | 0.08 |
| Y87 | 4.25 | 4.10 0.00 1.09 | 0.09 |

E_defect − E_perfect = −1664.9788 − (−1673.6168) = 8.638 eV.

With the second sampling of k the same atoms gave this.

```
   1 F= -.16653974E+04 E0= -.16651422E+04  d E =-.510375E+00
```

There the difference is −1665.1422 − (−1673.8623) = 8.720 eV, which is the one used, as that mesh is denser. The error bar is √(0.082² + 0.013²), which is rounded to 0.09 eV.

Against the pure elements, E_f = 8.720 + (−6.666) = 2.05 ± 0.09 eV. It becomes 2.05 + (−1.03) = 1.02 eV when fixed by the rival phases.

### The Al-on-Sr antisite, on site Sr1

#### Charge 0

VASP printed this energy after each step of the relaxation, in eV, and then these last iterations.

```
   1 F= -.16660162E+04 E0= -.16657251E+04  d E =-.582100E+00
   1 F= -.16661056E+04 E0= -.16658176E+04  d E =-.166611E+04
   2 F= -.16661618E+04 E0= -.16658733E+04  d E =-.166616E+04
   3 F= -.16661719E+04 E0= -.16658840E+04  d E =-.166617E+04
   4 F= -.16661844E+04 E0= -.16658980E+04  d E =-.166618E+04
   5 F= -.16661880E+04 E0= -.16659012E+04  d E =-.166619E+04
   6 F= -.16661891E+04 E0= -.16659024E+04  d E =-.166619E+04
   7 F= -.16661903E+04 E0= -.16659039E+04  d E =-.166619E+04
   1 F= -.16661908E+04 E0= -.16659047E+04  d E =-.572262E+00

       N       E                     dE             d eps       ncg     rms          rms(c)
...
DAV:   6    -0.166618214128E+04    0.10518E+00   -0.56600E-01  4904   0.124E+00    0.140E+00
DAV:   7    -0.166619162903E+04   -0.94878E-02   -0.16298E-01  4936   0.518E-01    0.103E+00
DAV:   8    -0.166619272469E+04   -0.10957E-02   -0.41629E-02  5520   0.268E-01    0.910E-01
DAV:   9    -0.166619081069E+04    0.19140E-02   -0.92799E-03  5120   0.147E-01    0.462E-01
DAV:  10    -0.166619096335E+04   -0.15266E-03   -0.30815E-03  5072   0.755E-02    0.284E-01
DAV:  11    -0.166619079308E+04    0.17027E-03   -0.15146E-03  3456   0.513E-02
   1 F= -.16661908E+04 E0= -.16659047E+04  d E =-.572262E+00

  free  energy   TOTEN  =     -1666.19079308 eV
  energy  without entropy=    -1665.61853098  energy(sigma->0) =    -1665.90466203
```

It started from PET-MAD's structure, slightly shaken. In 9 steps F fell by 0.17 eV, E0 ended at −1665.9047 eV, and the largest force ended at 0.046 eV/Å. The relaxation and the second sampling of k took 222 min of wall time on 16 CPU cores.

Its atoms are Al 1 to 21, Sr 22 to 35 and Y 36 to 100. These are the relaxed atoms nearest to the defect, and any others that moved far.

| Atom | From the defect (Å) | Offset x, y, z (Å) | Moved (Å) |
|---|---|---|---|
| Al21 (the defect's) | 0.00 | 0.00 0.00 0.00 | 0.47 |
| Y96 | 3.18 | 0.28 −1.79 2.61 | 0.15 |
| Y83 | 3.18 | 0.28 1.80 2.61 | 0.15 |
| Y56 | 3.40 | 3.08 0.00 1.43 | 0.14 |
| Sr26 | 3.53 | −2.94 0.00 −1.95 | 0.68 |
| Sr22 | 3.59 | −0.27 −3.55 −0.45 | 0.29 |
| Sr31 | 3.59 | −0.27 3.55 −0.45 | 0.29 |
| Y95 | 3.84 | −3.01 −1.82 1.52 | 0.10 |
| Y82 | 3.84 | −3.01 1.83 1.52 | 0.10 |
| Sr32 | 3.90 | 2.65 1.80 −2.22 | 0.27 |
| Sr34 | 3.90 | 2.65 −1.80 −2.23 | 0.27 |
| Al19 | 4.39 | −1.95 0.00 3.93 | 0.13 |
| Sr35 | 4.77 | −0.46 −1.92 −4.35 | 0.04 |
| Sr33 | 4.78 | −0.46 1.92 −4.35 | 0.04 |

E_defect − E_perfect = −1665.9047 − (−1673.6168) = 7.712 eV.

With the second sampling of k the same atoms gave this.

```
   1 F= -.16663527E+04 E0= -.16661082E+04  d E =-.488979E+00
```

There the difference is −1666.1082 − (−1673.8623) = 7.754 eV, which is the one used, as that mesh is denser. The error bar is √(0.042² + 0.001²), which is rounded to 0.04 eV.

Against the pure elements, E_f = 7.754 − (−6.666) + (−14.832) = −0.41 ± 0.04 eV. It becomes −0.41 − (−1.03) + (0.07) = 0.69 eV when fixed by the rival phases.

### The Al-on-Y antisite, on site Y1

#### Charge 0

VASP printed this energy after each step of the relaxation, in eV, and then these last iterations.

```
   1 F= -.16606154E+04 E0= -.16603389E+04  d E =-.553085E+00
   1 F= -.16607249E+04 E0= -.16604526E+04  d E =-.166072E+04
   2 F= -.16607531E+04 E0= -.16604807E+04  d E =-.166075E+04
   3 F= -.16607730E+04 E0= -.16605007E+04  d E =-.166077E+04
   4 F= -.16607761E+04 E0= -.16605039E+04  d E =-.166078E+04
   5 F= -.16607820E+04 E0= -.16605095E+04  d E =-.166078E+04
   6 F= -.16607841E+04 E0= -.16605117E+04  d E =-.166078E+04
   7 F= -.16607854E+04 E0= -.16605123E+04  d E =-.166079E+04
   8 F= -.16607863E+04 E0= -.16605130E+04  d E =-.166079E+04
   1 F= -.16607869E+04 E0= -.16605138E+04  d E =-.546144E+00

       N       E                     dE             d eps       ncg     rms          rms(c)
...
DAV:   6    -0.166078148353E+04    0.23618E-01   -0.45005E-01  4664   0.105E+00    0.126E+00
DAV:   7    -0.166078920267E+04   -0.77191E-02   -0.12901E-01  5208   0.452E-01    0.103E+00
DAV:   8    -0.166078751600E+04    0.16867E-02   -0.27417E-02  4984   0.245E-01    0.627E-01
DAV:   9    -0.166078676457E+04    0.75143E-03   -0.77140E-03  5224   0.126E-01    0.249E-01
DAV:  10    -0.166078687332E+04   -0.10875E-03   -0.26642E-03  4776   0.763E-02    0.138E-01
DAV:  11    -0.166078689556E+04   -0.22244E-04   -0.64947E-04  3000   0.320E-02
   1 F= -.16607869E+04 E0= -.16605138E+04  d E =-.546144E+00

  free  energy   TOTEN  =     -1660.78689556 eV
  energy  without entropy=    -1660.24075177  energy(sigma->0) =    -1660.51382367
```

It started from PET-MAD's structure, slightly shaken. In 10 steps F fell by 0.17 eV, E0 ended at −1660.5138 eV, and the largest force ended at 0.032 eV/Å. The relaxation and the second sampling of k took 442 min of wall time on 16 CPU cores.

Its atoms are Al 1 to 21, Sr 22 to 36 and Y 37 to 100. These are the relaxed atoms nearest to the defect, and any others that moved far.

| Atom | From the defect (Å) | Offset x, y, z (Å) | Moved (Å) |
|---|---|---|---|
| Al21 (the defect's) | 0.00 | 0.00 0.00 0.00 | 0.03 |
| Al9 | 2.84 | 2.02 −1.75 −0.95 | 0.28 |
| Al5 | 2.84 | 2.02 1.76 −0.95 | 0.29 |
| Y39 | 3.14 | −1.68 −1.75 −1.99 | 0.21 |
| Y90 | 3.14 | −1.68 1.77 −1.98 | 0.22 |
| Y48 | 3.16 | 0.51 −1.82 2.53 | 0.18 |
| Y99 | 3.16 | 0.51 1.83 2.53 | 0.19 |
| Y89 | 3.53 | 1.07 0.01 −3.36 | 0.07 |
| Y75 | 3.56 | 3.32 0.01 1.30 | 0.05 |
| Y49 | 3.61 | −2.84 −1.80 1.31 | 0.12 |
| Y100 | 3.62 | −2.84 1.82 1.31 | 0.12 |
| Y37 | 3.91 | 0.04 −3.91 −0.09 | 0.12 |
| Y76 | 3.93 | 0.04 3.93 −0.09 | 0.12 |
| Al20 | 4.14 | −1.76 0.01 3.74 | 0.10 |

E_defect − E_perfect = −1660.5138 − (−1673.6168) = 13.103 eV.

With the second sampling of k the same atoms gave this.

```
   1 F= -.16609016E+04 E0= -.16606526E+04  d E =-.497840E+00
```

There the difference is −1660.6526 − (−1673.8623) = 13.210 eV, which is the one used, as that mesh is denser. The error bar is √(0.107² + 0.001²), which is rounded to 0.11 eV.

Against the pure elements, E_f = 13.210 − (−6.666) + (−20.040) = −0.16 ± 0.11 eV. It becomes −0.16 − (−1.03) + (0.07) = 0.93 eV when fixed by the rival phases.

### The Sr vacancy, on site Sr2

#### Charge 0

VASP printed this energy after each step of the relaxation, in eV, and then these last iterations.

```
   1 F= -.16584112E+04 E0= -.16581034E+04  d E =-.615602E+00
   1 F= -.16585233E+04 E0= -.16582209E+04  d E =-.165852E+04
   2 F= -.16585665E+04 E0= -.16582680E+04  d E =-.165857E+04
   3 F= -.16585816E+04 E0= -.16582813E+04  d E =-.165858E+04
   4 F= -.16585902E+04 E0= -.16582895E+04  d E =-.165859E+04
   5 F= -.16585936E+04 E0= -.16582931E+04  d E =-.165859E+04
   6 F= -.16585954E+04 E0= -.16582948E+04  d E =-.165860E+04
   1 F= -.16585963E+04 E0= -.16582955E+04  d E =-.601623E+00

       N       E                     dE             d eps       ncg     rms          rms(c)
...
DAV:  11    -0.165859585967E+04    0.82835E-02   -0.21707E-02  4488   0.282E-01    0.520E-01
DAV:  12    -0.165859670631E+04   -0.84664E-03   -0.54177E-03  5024   0.822E-02    0.446E-01
DAV:  13    -0.165859648928E+04    0.21703E-03   -0.34479E-04  2624   0.307E-02    0.382E-01
DAV:  14    -0.165859674949E+04   -0.26021E-03   -0.34683E-04  2464   0.312E-02    0.390E-01
DAV:  15    -0.165859637703E+04    0.37246E-03   -0.21267E-03  3552   0.936E-02    0.155E-01
DAV:  16    -0.165859634121E+04    0.35825E-04   -0.60523E-04  2808   0.419E-02
   1 F= -.16585963E+04 E0= -.16582955E+04  d E =-.601623E+00

  free  energy   TOTEN  =     -1658.59634121 eV
  energy  without entropy=    -1657.99471847  energy(sigma->0) =    -1658.29552984
```

It started from PET-MAD's structure, slightly shaken. In 8 steps F fell by 0.19 eV, E0 ended at −1658.2955 eV, and the largest force ended at 0.030 eV/Å. The relaxation and the second sampling of k took 109 min of wall time on 16 CPU cores.

Its atoms are Al 1 to 20, Sr 21 to 34 and Y 35 to 99. These are the relaxed atoms nearest to the defect, and any others that moved far.

| Atom | From the defect (Å) | Offset x, y, z (Å) | Moved (Å) |
|---|---|---|---|
| Sr34 | 3.30 | −2.83 0.00 −1.69 | 0.53 |
| Sr27 | 3.30 | 2.83 0.00 1.69 | 0.53 |
| Sr22 | 3.31 | 0.00 −3.31 0.00 | 0.51 |
| Sr31 | 3.32 | 0.00 3.32 0.00 | 0.51 |
| Sr33 | 4.08 | −2.99 1.86 2.06 | 0.10 |
| Sr21 | 4.08 | −2.99 −1.86 2.06 | 0.10 |
| Sr29 | 4.08 | 2.99 −1.86 −2.06 | 0.09 |
| Sr26 | 4.08 | 2.99 1.87 −2.06 | 0.09 |
| Y44 | 4.44 | −0.37 −1.93 −3.98 | 0.09 |
| Y96 | 4.44 | −0.37 1.93 −3.98 | 0.09 |
| Y55 | 4.44 | 0.37 1.93 3.98 | 0.09 |
| Y68 | 4.44 | 0.37 −1.93 3.98 | 0.09 |
| Sr30 | 5.50 | 3.35 −3.90 1.94 | 0.11 |
| Sr24 | 5.50 | 3.35 3.91 1.94 | 0.11 |

E_defect − E_perfect = −1658.2955 − (−1673.6168) = 15.321 eV.

With the second sampling of k the same atoms gave this.

```
   1 F= -.16587628E+04 E0= -.16585065E+04  d E =-.512573E+00
```

There the difference is −1658.5065 − (−1673.8623) = 15.356 eV, which is the one used, as that mesh is denser. The error bar is √(0.035² + 0.001²), which is rounded to 0.04 eV.

Against the pure elements, E_f = 15.356 + (−14.832) = 0.52 ± 0.04 eV. It becomes 0.52 + (0.07) = 0.59 eV when fixed by the rival phases.

### The Sr-on-Al antisite, on site Al2

#### Charge 0

VASP printed this energy after each step of the relaxation, in eV, and then these last iterations.

```
   1 F= -.16797453E+04 E0= -.16794493E+04  d E =-.591984E+00
   1 F= -.16798222E+04 E0= -.16795307E+04  d E =-.167982E+04
   2 F= -.16798380E+04 E0= -.16795473E+04  d E =-.167984E+04
   3 F= -.16798411E+04 E0= -.16795502E+04  d E =-.167984E+04
   4 F= -.16798507E+04 E0= -.16795595E+04  d E =-.167985E+04
   5 F= -.16798530E+04 E0= -.16795627E+04  d E =-.167985E+04
   6 F= -.16798553E+04 E0= -.16795651E+04  d E =-.167986E+04
   7 F= -.16798609E+04 E0= -.16795704E+04  d E =-.167986E+04
   8 F= -.16798147E+04 E0= -.16795242E+04  d E =-.167981E+04
   9 F= -.16798667E+04 E0= -.16795763E+04  d E =-.167987E+04
  10 F= -.16798689E+04 E0= -.16795787E+04  d E =-.167987E+04
  11 F= -.16798746E+04 E0= -.16795844E+04  d E =-.167987E+04
  12 F= -.16798442E+04 E0= -.16795532E+04  d E =-.167984E+04
  13 F= -.16798757E+04 E0= -.16795851E+04  d E =-.167988E+04
  14 F= -.16798712E+04 E0= -.16795813E+04  d E =-.167987E+04
  15 F= -.16798742E+04 E0= -.16795842E+04  d E =-.167987E+04
  16 F= -.16798502E+04 E0= -.16795615E+04  d E =-.167985E+04
  17 F= -.16798790E+04 E0= -.16795900E+04  d E =-.167988E+04
  18 F= -.16798744E+04 E0= -.16795854E+04  d E =-.167987E+04
   1 F= -.16798746E+04 E0= -.16795854E+04  d E =-.578282E+00

       N       E                     dE             d eps       ncg     rms          rms(c)
DAV:   1    -0.167987939149E+04   -0.16799E+04   -0.22761E-02  4512   0.228E-01    0.865E-01
DAV:   2    -0.167995648978E+04   -0.77098E-01   -0.21206E-01  4744   0.598E-01    0.422E+00
DAV:   3    -0.167987348566E+04    0.83004E-01   -0.22822E-01  5128   0.621E-01    0.981E-01
DAV:   4    -0.167987426189E+04   -0.77623E-03   -0.17105E-02  4688   0.210E-01    0.265E-01
DAV:   5    -0.167987453451E+04   -0.27262E-03   -0.34323E-03  4024   0.591E-02    0.145E-01
DAV:   6    -0.167987457603E+04   -0.41518E-04   -0.36962E-04  2832   0.263E-02
   1 F= -.16798746E+04 E0= -.16795854E+04  d E =-.578282E+00

  free  energy   TOTEN  =     -1679.87457603 eV
  energy  without entropy=    -1679.29629392  energy(sigma->0) =    -1679.58543498
```

It started from PET-MAD's structure, slightly shaken. In 20 steps F fell by 0.13 eV, E0 ended at −1679.5854 eV, and the largest force ended at 0.055 eV/Å. The relaxation and the second sampling of k took 401 min of wall time on 16 CPU cores.

Its atoms are Al 1 to 19, Sr 20 to 35 and Y 36 to 100. These are the relaxed atoms nearest to the defect, and any others that moved far.

| Atom | From the defect (Å) | Offset x, y, z (Å) | Moved (Å) |
|---|---|---|---|
| Sr32 (the defect's) | 0.00 | 0.00 0.00 0.00 | 0.47 |
| Y94 | 3.33 | −2.15 −2.08 1.45 | 0.23 |
| Y81 | 3.33 | −2.15 2.09 1.45 | 0.23 |
| Y96 | 3.33 | 2.50 −2.07 −0.76 | 0.19 |
| Y83 | 3.33 | 2.50 2.07 −0.76 | 0.19 |
| Y82 | 3.37 | −1.00 2.40 −2.15 | 0.55 |
| Y95 | 3.37 | −1.00 −2.39 −2.16 | 0.56 |
| Y92 | 3.68 | 1.36 −1.98 2.79 | 0.10 |
| Y79 | 3.68 | 1.36 1.99 2.79 | 0.09 |
| Al3 | 3.78 | 0.19 −3.75 0.40 | 0.07 |
| Al15 | 3.79 | 0.20 3.76 0.41 | 0.07 |
| Y57 | 3.86 | −3.79 0.00 −0.69 | 0.05 |
| Sr33 | 4.22 | 1.95 0.00 −3.75 | 0.08 |
| Y93 | 4.36 | −1.59 0.00 4.06 | 0.01 |

E_defect − E_perfect = −1679.5854 − (−1673.6168) = −5.969 eV.

With the second sampling of k the same atoms gave this.

```
   1 F= -.16800315E+04 E0= -.16797793E+04  d E =-.504494E+00
```

There the difference is −1679.7793 − (−1673.8623) = −5.917 eV, which is the one used, as that mesh is denser. The error bar is √(0.052² + 0.010²), which is rounded to 0.05 eV.

Against the pure elements, E_f = −5.917 + (−6.666) − (−14.832) = 2.25 ± 0.05 eV. It becomes 2.25 + (−1.03) − (0.07) = 1.15 eV when fixed by the rival phases.

### The Sr-on-Y antisite, on site Y6

#### Charge 0

VASP printed this energy after each step of the relaxation, in eV, and then these last iterations.

```
   1 F= -.16684630E+04 E0= -.16681623E+04  d E =-.601397E+00
   1 F= -.16684963E+04 E0= -.16682002E+04  d E =-.166850E+04
   2 F= -.16685158E+04 E0= -.16682194E+04  d E =-.166852E+04
   3 F= -.16685109E+04 E0= -.16682132E+04  d E =-.166851E+04
   4 F= -.16685205E+04 E0= -.16682231E+04  d E =-.166852E+04
   5 F= -.16685159E+04 E0= -.16682195E+04  d E =-.166852E+04
   6 F= -.16685243E+04 E0= -.16682287E+04  d E =-.166852E+04
   7 F= -.16685228E+04 E0= -.16682262E+04  d E =-.166852E+04
   8 F= -.16685265E+04 E0= -.16682299E+04  d E =-.166853E+04
   9 F= -.16685091E+04 E0= -.16682120E+04  d E =-.166851E+04
  10 F= -.16685269E+04 E0= -.16682301E+04  d E =-.166853E+04
  11 F= -.16685241E+04 E0= -.16682282E+04  d E =-.166852E+04
  12 F= -.16685265E+04 E0= -.16682302E+04  d E =-.166853E+04
  13 F= -.16685187E+04 E0= -.16682218E+04  d E =-.166852E+04
   1 F= -.16685188E+04 E0= -.16682217E+04  d E =-.594144E+00

       N       E                     dE             d eps       ncg     rms          rms(c)
...
DAV:   2    -0.166862543506E+04   -0.10342E+00   -0.22705E-01  4760   0.769E-01    0.478E+00
DAV:   3    -0.166851331190E+04    0.11212E+00   -0.16716E-01  5328   0.674E-01    0.675E-01
DAV:   4    -0.166852638286E+04   -0.13071E-01   -0.29069E-02  5216   0.265E-01    0.131E+00
DAV:   5    -0.166851848850E+04    0.78944E-02   -0.16911E-02  4552   0.226E-01    0.307E-01
DAV:   6    -0.166851875324E+04   -0.26474E-03   -0.22819E-03  3840   0.678E-02    0.120E-01
DAV:   7    -0.166851876660E+04   -0.13365E-04   -0.52662E-04  3184   0.257E-02
   1 F= -.16685188E+04 E0= -.16682217E+04  d E =-.594144E+00

  free  energy   TOTEN  =     -1668.51876660 eV
  energy  without entropy=    -1667.92462228  energy(sigma->0) =    -1668.22169444
```

It started from PET-MAD's structure, slightly shaken. In 15 steps F fell by 0.06 eV, E0 ended at −1668.2217 eV, and the largest force ended at 0.089 eV/Å. The relaxation and the second sampling of k took 402 min of wall time on 16 CPU cores.

Its atoms are Al 1 to 20, Sr 21 to 36 and Y 37 to 100. These are the relaxed atoms nearest to the defect, and any others that moved far.

| Atom | From the defect (Å) | Offset x, y, z (Å) | Moved (Å) |
|---|---|---|---|
| Sr36 (the defect's) | 0.00 | 0.00 0.00 0.00 | 0.24 |
| Al3 | 3.44 | 1.15 −1.92 2.60 | 0.07 |
| Al19 | 3.44 | 1.16 1.94 2.60 | 0.07 |
| Y96 | 3.66 | 3.34 0.00 1.47 | 0.05 |
| Y95 | 3.68 | −1.09 0.01 3.52 | 0.03 |
| Y71 | 3.84 | −2.98 −1.91 1.49 | 0.10 |
| Y58 | 3.85 | −2.97 1.93 1.49 | 0.09 |
| Y44 | 3.89 | 0.03 −3.88 0.28 | 0.07 |
| Y83 | 3.90 | 0.03 3.89 0.27 | 0.07 |
| Sr27 | 3.96 | −3.55 0.00 −1.75 | 0.21 |
| Sr21 | 3.97 | 2.96 −1.96 −1.77 | 0.10 |
| Sr33 | 3.97 | 2.96 1.97 −1.76 | 0.09 |
| Sr28 | 4.28 | −0.38 −1.93 −3.80 | 0.14 |
| Sr25 | 4.28 | −0.37 1.93 −3.80 | 0.14 |

E_defect − E_perfect = −1668.2217 − (−1673.6168) = 5.395 eV.

With the second sampling of k the same atoms gave this.

```
   1 F= -.16686903E+04 E0= -.16684354E+04  d E =-.509707E+00
```

There the difference is −1668.4354 − (−1673.8623) = 5.427 eV, which is the one used, as that mesh is denser. The error bar is √(0.032² + 0.014²), which is rounded to 0.04 eV.

Against the pure elements, E_f = 5.427 − (−14.832) + (−20.040) = 0.22 ± 0.04 eV. It becomes 0.22 − (0.07) + (0.07) = 0.22 eV when fixed by the rival phases.

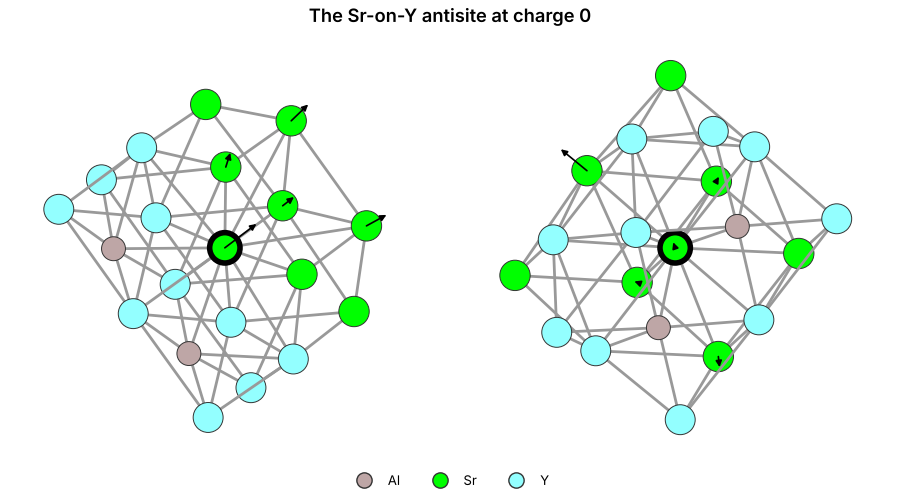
The relaxed atoms within 5.4 Å of the Sr-on-Y antisite at charge 0, in two views. The defect's own atom has a thick black ring. An arrow starts at an atom's new place and shows the move that brought it there, 5 times enlarged, where that is over 0.1 Å.

### The Y vacancy, on site Y3

#### Charge 0

VASP printed this energy after each step of the relaxation, in eV, and then these last iterations.

```
   1 F= -.16521523E+04 E0= -.16518774E+04  d E =-.549673E+00
   1 F= -.16523377E+04 E0= -.16520622E+04  d E =-.165234E+04
   2 F= -.16523953E+04 E0= -.16521194E+04  d E =-.165240E+04
   3 F= -.16524320E+04 E0= -.16521551E+04  d E =-.165243E+04
   4 F= -.16524414E+04 E0= -.16521644E+04  d E =-.165244E+04
   5 F= -.16524506E+04 E0= -.16521733E+04  d E =-.165245E+04
   6 F= -.16524512E+04 E0= -.16521730E+04  d E =-.165245E+04
   7 F= -.16524540E+04 E0= -.16521755E+04  d E =-.165245E+04
   8 F= -.16524546E+04 E0= -.16521764E+04  d E =-.165245E+04
   1 F= -.16524556E+04 E0= -.16521772E+04  d E =-.556737E+00

       N       E                     dE             d eps       ncg     rms          rms(c)
...
DAV:  15    -0.165245622219E+04    0.28034E-03   -0.53844E-04  3016   0.268E-02    0.551E-01
DAV:  16    -0.165245736872E+04   -0.11465E-02   -0.81296E-04  3000   0.353E-02    0.697E-01
DAV:  17    -0.165245699677E+04    0.37194E-03   -0.14794E-04  2456   0.168E-02    0.633E-01
DAV:  18    -0.165245553325E+04    0.14635E-02   -0.16230E-03  3184   0.637E-02    0.200E-01
DAV:  19    -0.165245567007E+04   -0.13683E-03   -0.19821E-03  3616   0.605E-02    0.283E-01
DAV:  20    -0.165245559416E+04    0.75920E-04   -0.61075E-04  2968   0.310E-02
   1 F= -.16524556E+04 E0= -.16521772E+04  d E =-.556737E+00

  free  energy   TOTEN  =     -1652.45559416 eV
  energy  without entropy=    -1651.89885700  energy(sigma->0) =    -1652.17722558
```

It started from PET-MAD's structure, slightly shaken. In 10 steps F fell by 0.30 eV, E0 ended at −1652.1772 eV, and the largest force ended at 0.022 eV/Å. The relaxation and the second sampling of k took 367 min of wall time on 16 CPU cores.

Its atoms are Al 1 to 20, Sr 21 to 35 and Y 36 to 99. These are the relaxed atoms nearest to the defect, and any others that moved far.

| Atom | From the defect (Å) | Offset x, y, z (Å) | Moved (Å) |
|---|---|---|---|
| Al13 | 2.57 | −1.78 1.65 0.83 | 0.54 |
| Al17 | 2.57 | −1.78 −1.65 0.83 | 0.54 |
| Y88 | 2.88 | 1.52 −1.74 1.73 | 0.48 |
| Y75 | 2.88 | 1.52 1.74 1.73 | 0.48 |
| Y90 | 2.94 | −0.32 −1.80 −2.30 | 0.41 |
| Y78 | 2.94 | −0.32 1.80 −2.30 | 0.41 |
| Y99 | 3.67 | −1.15 0.00 3.49 | 0.12 |
| Y50 | 3.68 | −3.42 0.00 −1.36 | 0.08 |
| Y76 | 3.83 | 3.02 1.90 −1.40 | 0.10 |
| Y89 | 3.83 | 3.02 −1.90 −1.40 | 0.10 |
| Y77 | 4.10 | −0.04 4.10 0.08 | 0.29 |
| Y38 | 4.10 | −0.04 −4.10 0.08 | 0.29 |
| Al5 | 4.11 | 3.97 0.00 1.08 | 0.10 |
| Al18 | 4.14 | 1.79 0.00 −3.73 | 0.02 |

E_defect − E_perfect = −1652.1772 − (−1673.6168) = 21.440 eV.

With the second sampling of k the same atoms gave this.

```
   1 F= -.16525381E+04 E0= -.16522789E+04  d E =-.518280E+00
```

There the difference is −1652.2789 − (−1673.8623) = 21.583 eV, which is the one used, as that mesh is denser. The error bar is √(0.144² + 0.001²), which is rounded to 0.15 eV.

Against the pure elements, E_f = 21.583 + (−20.040) = 1.54 ± 0.15 eV. It becomes 1.54 + (0.07) = 1.61 eV when fixed by the rival phases.

### The Y-on-Al antisite, on site Al2

#### Charge 0

VASP printed this energy after each step of the relaxation, in eV, and then these last iterations.

```
   1 F= -.16857322E+04 E0= -.16854295E+04  d E =-.605386E+00
   1 F= -.16858001E+04 E0= -.16855020E+04  d E =-.168580E+04
   2 F= -.16858222E+04 E0= -.16855263E+04  d E =-.168582E+04
   3 F= -.16858307E+04 E0= -.16855349E+04  d E =-.168583E+04
   4 F= -.16858371E+04 E0= -.16855413E+04  d E =-.168584E+04
   5 F= -.16858430E+04 E0= -.16855476E+04  d E =-.168584E+04
   6 F= -.16858467E+04 E0= -.16855528E+04  d E =-.168585E+04
   7 F= -.16858487E+04 E0= -.16855562E+04  d E =-.168585E+04
   8 F= -.16858497E+04 E0= -.16855574E+04  d E =-.168585E+04
   9 F= -.16858504E+04 E0= -.16855572E+04  d E =-.168585E+04
   1 F= -.16858517E+04 E0= -.16855591E+04  d E =-.585183E+00
   1 F= -.16858521E+04 E0= -.16855596E+04  d E =-.585005E+00

       N       E                     dE             d eps       ncg     rms          rms(c)
...
DAV:   7    -0.168586735995E+04   -0.50134E-01   -0.12161E-01  4944   0.577E-01    0.205E+00
DAV:   8    -0.168585100337E+04    0.16357E-01   -0.75500E-02  5784   0.388E-01    0.775E-01
DAV:   9    -0.168585228925E+04   -0.12859E-02   -0.11472E-02  5248   0.136E-01    0.557E-01
DAV:  10    -0.168585305656E+04   -0.76731E-03   -0.26596E-03  4768   0.655E-02    0.572E-01
DAV:  11    -0.168585192659E+04    0.11300E-02   -0.26153E-03  3928   0.773E-02    0.209E-01
DAV:  12    -0.168585206896E+04   -0.14237E-03   -0.43485E-04  2904   0.289E-02
   1 F= -.16858521E+04 E0= -.16855596E+04  d E =-.585005E+00

  free  energy   TOTEN  =     -1685.85206896 eV
  energy  without entropy=    -1685.26706421  energy(sigma->0) =    -1685.55956658
```

It started from PET-MAD's structure, slightly shaken. In 12 steps F fell by 0.12 eV, E0 ended at −1685.5596 eV, and the largest force ended at 0.034 eV/Å. The relaxation and the second sampling of k took 215 min of wall time on 16 CPU cores.

Its atoms are Al 1 to 19, Sr 20 to 34 and Y 35 to 100. These are the relaxed atoms nearest to the defect, and any others that moved far.

| Atom | From the defect (Å) | Offset x, y, z (Å) | Moved (Å) |
|---|---|---|---|
| Y87 (the defect's) | 0.00 | 0.00 0.00 0.00 | 0.48 |
| Y95 | 3.27 | −0.97 −2.32 −2.10 | 0.46 |
| Y81 | 3.27 | −0.97 2.32 −2.09 | 0.46 |
| Y94 | 3.29 | −2.10 −2.07 1.45 | 0.19 |
| Y80 | 3.29 | −2.10 2.08 1.45 | 0.19 |
| Y96 | 3.30 | 2.49 −2.05 −0.70 | 0.16 |
| Y82 | 3.30 | 2.49 2.06 −0.70 | 0.16 |
| Y92 | 3.62 | 1.34 −1.92 2.76 | 0.02 |
| Y78 | 3.62 | 1.34 1.92 2.76 | 0.02 |
| Y56 | 3.76 | −3.70 0.00 −0.67 | 0.14 |
| Al3 | 3.79 | 0.21 −3.76 0.41 | 0.06 |
| Al15 | 3.79 | 0.21 3.76 0.42 | 0.06 |
| Sr32 | 4.12 | 1.92 0.00 −3.65 | 0.17 |
| Y93 | 4.35 | −1.60 0.00 4.04 | 0.04 |

E_defect − E_perfect = −1685.5596 − (−1673.6168) = −11.943 eV.

With the second sampling of k the same atoms gave this.

```
   1 F= -.16860107E+04 E0= -.16857546E+04  d E =-.512140E+00
```

There the difference is −1685.7546 − (−1673.8623) = −11.892 eV, which is the one used, as that mesh is denser. The error bar is √(0.050² + 0.001²), which is rounded to 0.05 eV.

Against the pure elements, E_f = −11.892 + (−6.666) − (−20.040) = 1.48 ± 0.05 eV. It becomes 1.48 + (−1.03) − (0.07) = 0.38 eV when fixed by the rival phases.

### The Y-on-Sr antisite, on site Sr1

#### Charge 0

VASP printed this energy after each step of the relaxation, in eV, and then these last iterations.

```
   1 F= -.16790282E+04 E0= -.16787245E+04  d E =-.607356E+00
   1 F= -.16790571E+04 E0= -.16787571E+04  d E =-.167906E+04
   2 F= -.16790776E+04 E0= -.16787765E+04  d E =-.167908E+04
   3 F= -.16790728E+04 E0= -.16787712E+04  d E =-.167907E+04
   4 F= -.16790822E+04 E0= -.16787808E+04  d E =-.167908E+04
   5 F= -.16789894E+04 E0= -.16786917E+04  d E =-.167899E+04
   6 F= -.16790831E+04 E0= -.16787830E+04  d E =-.167908E+04
   7 F= -.16790792E+04 E0= -.16787801E+04  d E =-.167908E+04
   8 F= -.16790839E+04 E0= -.16787850E+04  d E =-.167908E+04
   9 F= -.16789417E+04 E0= -.16786415E+04  d E =-.167894E+04
  10 F= -.16790789E+04 E0= -.16787780E+04  d E =-.167908E+04
  11 F= -.16790509E+04 E0= -.16787497E+04  d E =-.167905E+04
  12 F= -.16790755E+04 E0= -.16787751E+04  d E =-.167908E+04
   1 F= -.16790755E+04 E0= -.16787752E+04  d E =-.600652E+00

       N       E                     dE             d eps       ncg     rms          rms(c)
...
DAV:   2    -0.167955697430E+04   -0.47393E+00   -0.10818E+00  4848   0.134E+00    0.100E+01
DAV:   3    -0.167904461931E+04    0.51235E+00   -0.91915E-01  5304   0.128E+00    0.722E-01
DAV:   4    -0.167908280179E+04   -0.38182E-01   -0.81109E-02  5184   0.361E-01    0.137E+00
DAV:   5    -0.167907569514E+04    0.71067E-02   -0.27876E-02  4864   0.266E-01    0.501E-01
DAV:   6    -0.167907551929E+04    0.17585E-03   -0.44620E-03  4144   0.971E-02    0.213E-01
DAV:   7    -0.167907549203E+04    0.27260E-04   -0.14181E-03  3752   0.421E-02
   1 F= -.16790755E+04 E0= -.16787752E+04  d E =-.600652E+00

  free  energy   TOTEN  =     -1679.07549203 eV
  energy  without entropy=    -1678.47484030  energy(sigma->0) =    -1678.77516617
```

It started from PET-MAD's structure, slightly shaken. In 14 steps F fell by 0.05 eV, E0 ended at −1678.7752 eV, and the largest force ended at 0.061 eV/Å. The relaxation and the second sampling of k took 302 min of wall time on 16 CPU cores.

Its atoms are Al 1 to 20, Sr 21 to 34 and Y 35 to 100. These are the relaxed atoms nearest to the defect, and any others that moved far.

| Atom | From the defect (Å) | Offset x, y, z (Å) | Moved (Å) |
|---|---|---|---|
| Y87 (the defect's) | 0.00 | 0.00 0.00 0.00 | 0.24 |
| Y96 | 3.46 | 0.39 −1.90 2.87 | 0.03 |
| Y82 | 3.48 | 0.38 1.92 2.87 | 0.03 |
| Y55 | 3.68 | 3.28 0.02 1.67 | 0.05 |
| Sr21 | 3.74 | −0.08 −3.73 −0.23 | 0.09 |
| Sr30 | 3.75 | −0.08 3.75 −0.23 | 0.10 |
| Sr25 | 3.81 | −3.20 0.01 −2.08 | 0.19 |
| Y95 | 3.82 | −2.88 −1.86 1.68 | 0.07 |
| Y81 | 3.83 | −2.89 1.88 1.68 | 0.06 |
| Sr33 | 4.03 | 2.87 −1.86 −2.13 | 0.11 |
| Sr31 | 4.04 | 2.87 1.88 −2.13 | 0.12 |
| Al19 | 4.41 | −1.79 0.01 4.03 | 0.03 |
| Sr34 | 4.55 | −0.35 −1.88 −4.13 | 0.05 |
| Sr32 | 4.56 | −0.35 1.91 −4.13 | 0.06 |

E_defect − E_perfect = −1678.7752 − (−1673.6168) = −5.158 eV.

With the second sampling of k the same atoms gave this.

```
   1 F= -.16792823E+04 E0= -.16790286E+04  d E =-.507421E+00
```

There the difference is −1679.0286 − (−1673.8623) = −5.166 eV, which is the one used, as that mesh is denser. The error bar is √(0.008² + 0.014²), which is rounded to 0.02 eV.

Against the pure elements, E_f = −5.166 + (−14.832) − (−20.040) = 0.04 ± 0.02 eV. It becomes 0.04 + (0.07) − (0.07) = 0.04 eV when fixed by the rival phases.

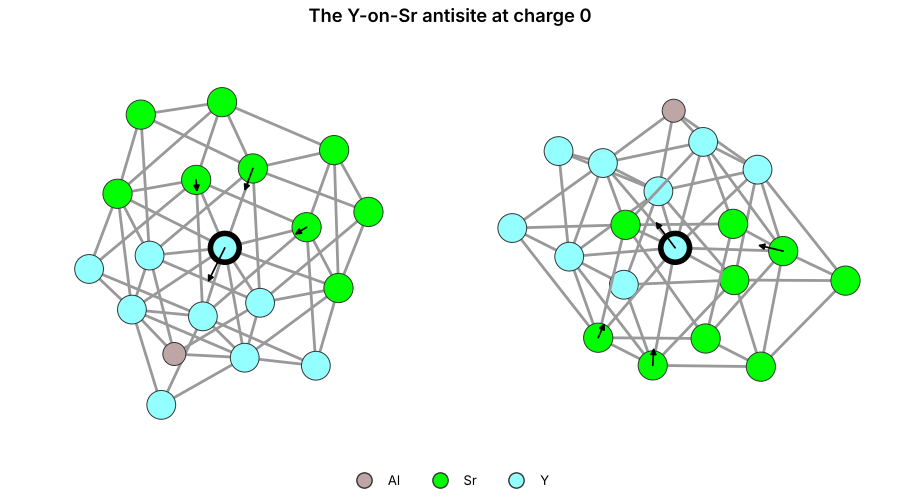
The relaxed atoms within 5.6 Å of the Y-on-Sr antisite at charge 0, in two views. The defect's own atom has a thick black ring. An arrow starts at an atom's new place and shows the move that brought it there, 5 times enlarged, where that is over 0.1 Å.

## All the formation energies

| Defect | fixed by the rival phases (eV) | Error bar (eV) |
|---|---|---|
| Al vacancy | 1.02 | 0.09 |
| Al-on-Sr antisite | 0.69 | 0.04 |
| Al-on-Y antisite | 0.93 | 0.11 |
| Sr vacancy | 0.59 | 0.04 |
| Sr-on-Al antisite | 1.15 | 0.05 |
| Sr-on-Y antisite | 0.22 | 0.04 |
| Y vacancy | 1.61 | 0.15 |
| Y-on-Al antisite | 0.38 | 0.05 |
| Y-on-Sr antisite | 0.04 | 0.02 |

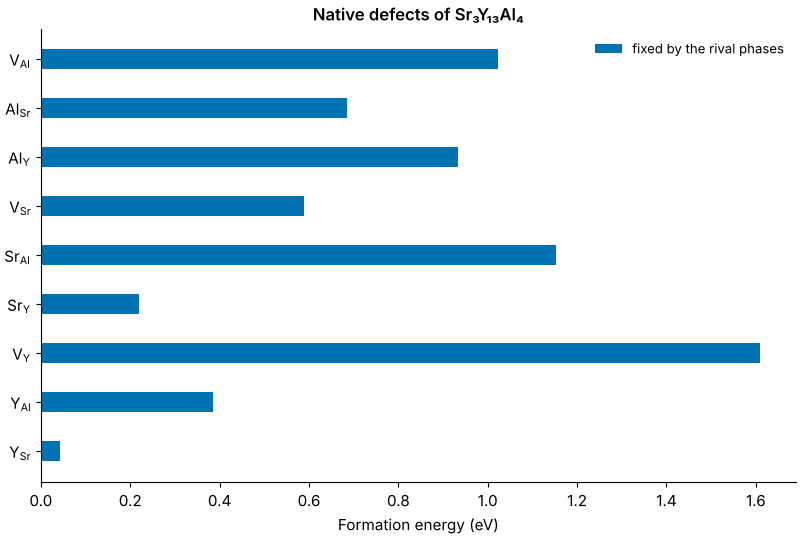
Each defect's formation energy at the chemical potentials that the neighbouring phases fix. V is a vacancy. A pair of elements is an atom of the first on a site of the second.

## Disorder that keeps the composition

A set of defects that keeps the composition has an energy that depends on no chemical potential. Its members are far apart. In its error bar their changes with k add with their signs.

| Set | Defects | Their E_f against the pure elements (eV) | Sum (eV) | For each defect (eV) |
|---|---|---|---|---|
| Sr–Y exchange | Sr-on-Y antisite, Y-on-Sr antisite | (0.22) + (0.04) | 0.26 ± 0.04 | 0.13 |
| Al–Y exchange | Al-on-Y antisite, Y-on-Al antisite | (−0.16) + (1.48) | 1.32 ± 0.16 | 0.66 |
| Al–Sr exchange | Al-on-Sr antisite, Sr-on-Al antisite | (−0.41) + (2.25) | 1.84 ± 0.10 | 0.92 |
| Schottky set | 4 × Al vacancy, 3 × Sr vacancy, 13 × Y vacancy | 4 × (2.05) + 3 × (0.52) + 13 × (1.54), with 20 atoms returned to the crystal at −0.154 each | 26.78 ± 2.31 | 1.34 |

## Limits

The supercell has 100 atoms, and no larger one was tried. Each kind was calculated on one site, from one start. Clusters and impurities are left out, so the cheapest defect is only that among defects of single atoms. The error bars cover the k-points, and the unfinished relaxation, and leave out the cell's size, the functional and any lower minimum that no start found. Only one of the polymorph's orderings was used, and it stands for orderings with 95% of the weight at 300 K.
